# The melt: density, structure, diffusion, conductivity and viscosity: CsPoF3, polymorph S39

The nominal charges in CsPoF3 are Cs +1, Po +2 and F -1.

Classical molecular dynamics of the melt in the open learned potential PET-MAD (pet-mad-s v1.6.0), which learned r²SCAN, with diffusion from mean squared displacements and viscosity from the Green–Kubo relation. A melt has no memory of a polymorph, so this holds for the composition. The box holds 160 atoms for 41 ps, so the melt cannot part into two liquids or lose a gas as a real one might, and diffusion in so small a box is somewhat too slow. The nuclei are classical, and the potential has no explicit electrons. PET-MAD has no spin–orbit coupling, and no bar covers that. The atomic mass is taken as 209 for Po, and the heat and damage of radioactive decay are left out.

A box of 160 atoms was melted at 1080 K and drawn out into a cube. Copies were run at 1.05, 1.2 and 1.35 times 680 K, a working value that was set from the runs on polymorph S39 and is not a melting point. Each settled for 6 ps and was measured for 10 ps at zero pressure, and then ran for 25 ps at its mean volume with a weak thermostat. The time step was 2 fs.

A run is left out if it swelled to over 2.5 times the volume of the crystal at rest, as when something boils off, or if its volume drifted steadily by over 6% from the first three tenths of the measured stretch to the last three. So is any run hotter than one that swelled.

| T (K) | Volume over the crystal's | Drift (%) | Kept |
| --- | --- | --- | --- |
| 710 | 1.24 ± 0.03 | -3.5 | yes |
| 820 | 1.24 ± 0.02 | -2.1 | yes |
| 920 | 1.39 ± 0.04 | -4.2 | yes |

At 710 and 920 K the volume still changed by over 3%, so the values there are rough.

## Density and heat capacity

The enthalpy is measured from the crystal at rest, whose volume is 24.80 Å³ per atom. Errors are from five blocks, and are doubled, since a melt's blocks are correlated. The density is 1.66054 × 79.777/V, where 79.777 is the mean atomic mass.

| T set (K) | T found (K) | Enthalpy (meV/atom) | V (Å³/atom) | Density (g/cm³) |
| --- | --- | --- | --- | --- |
| 710 | 721 | 225.4 ± 4.1 | 30.66 ± 0.63 | 4.321 ± 0.089 |
| 820 | 811 | 251.5 ± 6.7 | 30.69 ± 0.39 | 4.316 ± 0.054 |
| 920 | 947 | 303.8 ± 6.9 | 34.38 ± 0.87 | 3.853 ± 0.097 |

A melt that is still settling, or boiling, shows a drift. These are successive tenths of each measured stretch, as the enthalpy and V.

| Tenth | 710 K | 820 K | 920 K |
| --- | --- | --- | --- |
| 1 | 224.4, 30.85 | 266.9, 31.49 | 301.4, 34.47 |
| 2 | 222.3, 30.77 | 261.0, 31.33 | 297.5, 34.03 |
| 3 | 227.5, 31.75 | 247.4, 30.57 | 289.8, 35.34 |
| 4 | 232.6, 31.74 | 244.8, 30.13 | 297.8, 35.38 |
| 5 | 228.4, 30.90 | 240.6, 30.72 | 300.4, 34.98 |
| 6 | 232.5, 30.44 | 251.4, 30.59 | 308.9, 35.28 |
| 7 | 223.8, 30.07 | 247.0, 30.71 | 315.4, 34.87 |
| 8 | 216.5, 29.78 | 249.5, 30.67 | 313.0, 33.71 |
| 9 | 228.4, 30.08 | 256.3, 30.56 | 304.3, 32.42 |
| 10 | 218.1, 30.21 | 249.9, 30.16 | 309.1, 33.36 |

A straight line's slope is Σ (T − T̄) y / Σ (T − T̄)², with the temperatures found, and its error is from the points' errors or their scatter, whichever is larger. With y = ln V the expansion is 13.81/25891 = 534 ± 225 × 10⁻⁶/K, and with y the enthalpy the heat capacity is 9051/25891 = 0.3496 meV/K per atom, or 4.06 ± 0.42 k.

## Structure

g(r) is the density of one element's atoms at a distance r from another's, over their mean density. It was gathered in steps of 0.05 Å, and is printed in steps of 0.1 Å from the first that isn't empty.

At 710 K:

| r (Å) | F–F | F–Cs | F–Po | Cs–Cs | Cs–Po | Po–Po |
| --- | --- | --- | --- | --- | --- | --- |
| 1.95 | 0 | 0 | 0.89 | 0 | 0 | 0 |
| 2.05 | 0 | 0 | 6.90 | 0 | 0 | 0 |
| 2.15 | 0.01 | 0 | 10.21 | 0 | 0 | 0 |
| 2.25 | 0.03 | 0 | 5.58 | 0 | 0 | 0 |
| 2.35 | 0.24 | 0.01 | 1.90 | 0 | 0 | 0 |
| 2.45 | 0.70 | 0.03 | 1.01 | 0 | 0 | 0 |
| 2.55 | 1.47 | 0.29 | 0.62 | 0 | 0 | 0.02 |
| 2.65 | 2.41 | 0.83 | 0.43 | 0 | 0 | 0.12 |
| 2.75 | 2.71 | 1.80 | 0.31 | 0 | 0 | 0.97 |
| 2.85 | 2.67 | 2.78 | 0.29 | 0 | 0 | 2.98 |
| 2.95 | 2.32 | 3.16 | 0.30 | 0 | 0 | 3.18 |
| 3.05 | 1.89 | 3.31 | 0.25 | 0 | 0 | 2.88 |
| 3.15 | 1.65 | 2.84 | 0.20 | 0 | 0 | 1.75 |
| 3.25 | 1.41 | 2.46 | 0.20 | 0 | 0 | 1.13 |
| 3.35 | 1.12 | 2.05 | 0.26 | 0.02 | 0.01 | 0.91 |
| 3.45 | 1.01 | 1.74 | 0.26 | 0.04 | 0.04 | 0.60 |
| 3.55 | 0.92 | 1.45 | 0.30 | 0.07 | 0.12 | 0.48 |
| 3.65 | 0.85 | 1.17 | 0.31 | 0.11 | 0.26 | 0.44 |
| 3.75 | 0.84 | 1.03 | 0.35 | 0.17 | 0.60 | 0.48 |
| 3.85 | 0.80 | 0.93 | 0.34 | 0.27 | 1.10 | 0.71 |
| 3.95 | 0.84 | 0.85 | 0.44 | 0.33 | 1.52 | 0.88 |
| 4.05 | 0.97 | 0.72 | 0.37 | 0.48 | 2.04 | 1.11 |
| 4.15 | 1.19 | 0.76 | 0.43 | 0.80 | 2.58 | 1.10 |
| 4.25 | 1.37 | 0.77 | 0.45 | 0.88 | 2.92 | 1.10 |
| 4.35 | 1.24 | 0.72 | 0.50 | 1.17 | 3.03 | 1.34 |
| 4.45 | 0.95 | 0.75 | 0.56 | 1.49 | 2.67 | 1.26 |
| 4.55 | 0.91 | 0.70 | 0.61 | 1.44 | 2.53 | 1.15 |
| 4.65 | 0.83 | 0.76 | 0.68 | 1.55 | 2.41 | 0.95 |
| 4.75 | 0.83 | 0.86 | 0.79 | 1.61 | 2.02 | 0.93 |
| 4.85 | 0.78 | 0.84 | 0.80 | 1.57 | 1.76 | 0.83 |
| 4.95 | 0.81 | 0.92 | 0.86 | 1.71 | 1.56 | 0.78 |
| 5.05 | 0.87 | 0.93 | 0.88 | 1.61 | 1.36 | 0.71 |
| 5.15 | 0.90 | 1.02 | 0.90 | 1.71 | 1.17 | 0.66 |
| 5.25 | 0.94 | 1.10 | 0.89 | 1.61 | 1.01 | 0.63 |
| 5.35 | 0.95 | 1.25 | 0.99 | 1.62 | 0.91 | 0.55 |
| 5.45 | 1.01 | 1.32 | 0.99 | 1.41 | 0.82 | 0.64 |
| 5.55 | 1.07 | 1.34 | 0.98 | 1.46 | 0.75 | 0.63 |
| 5.65 | 1.08 | 1.33 | 0.95 | 1.31 | 0.59 | 0.61 |
| 5.75 | 1.14 | 1.37 | 0.99 | 1.26 | 0.63 | 0.59 |
| 5.85 | 1.05 | 1.34 | 0.98 | 1.03 | 0.62 | 0.75 |
| 5.95 | 1.10 | 1.20 | 0.98 | 0.97 | 0.62 | 0.81 |

At 820 K:

| r (Å) | F–F | F–Cs | F–Po | Cs–Cs | Cs–Po | Po–Po |
| --- | --- | --- | --- | --- | --- | --- |
| 1.95 | 0 | 0 | 0.90 | 0 | 0 | 0 |
| 2.05 | 0 | 0 | 6.94 | 0 | 0 | 0 |
| 2.15 | 0 | 0 | 9.73 | 0 | 0 | 0 |
| 2.25 | 0.04 | 0 | 5.67 | 0 | 0 | 0 |
| 2.35 | 0.22 | 0.01 | 2.05 | 0 | 0 | 0 |
| 2.45 | 0.71 | 0.06 | 0.85 | 0 | 0 | 0 |
| 2.55 | 1.30 | 0.42 | 0.47 | 0 | 0 | 0 |
| 2.65 | 2.03 | 0.95 | 0.30 | 0 | 0 | 0.02 |
| 2.75 | 2.52 | 1.92 | 0.28 | 0 | 0 | 0.78 |
| 2.85 | 2.50 | 2.78 | 0.23 | 0 | 0 | 2.96 |
| 2.95 | 2.33 | 2.97 | 0.20 | 0 | 0 | 3.57 |
| 3.05 | 1.90 | 3.09 | 0.17 | 0 | 0 | 3.09 |
| 3.15 | 1.64 | 2.61 | 0.19 | 0 | 0 | 2.09 |
| 3.25 | 1.39 | 2.39 | 0.21 | 0 | 0.01 | 1.33 |
| 3.35 | 1.24 | 1.99 | 0.27 | 0 | 0.01 | 0.89 |
| 3.45 | 1.04 | 1.74 | 0.23 | 0.03 | 0.04 | 0.79 |
| 3.55 | 0.98 | 1.50 | 0.29 | 0.04 | 0.18 | 0.73 |
| 3.65 | 0.85 | 1.21 | 0.24 | 0.09 | 0.28 | 0.69 |
| 3.75 | 0.78 | 1.11 | 0.31 | 0.23 | 0.49 | 0.48 |
| 3.85 | 0.77 | 1.02 | 0.31 | 0.34 | 1.04 | 0.77 |
| 3.95 | 0.80 | 0.91 | 0.35 | 0.44 | 1.48 | 0.91 |
| 4.05 | 0.91 | 0.85 | 0.33 | 0.65 | 1.91 | 1.08 |
| 4.15 | 1.08 | 0.82 | 0.36 | 0.81 | 2.41 | 1.42 |
| 4.25 | 1.31 | 0.76 | 0.41 | 0.96 | 2.69 | 1.34 |
| 4.35 | 1.18 | 0.76 | 0.45 | 1.02 | 2.63 | 1.40 |
| 4.45 | 1.01 | 0.83 | 0.52 | 1.19 | 2.53 | 1.56 |
| 4.55 | 0.84 | 0.78 | 0.56 | 1.50 | 2.48 | 1.19 |
| 4.65 | 0.78 | 0.83 | 0.61 | 1.38 | 2.15 | 1.01 |
| 4.75 | 0.77 | 0.80 | 0.69 | 1.55 | 1.92 | 1.08 |
| 4.85 | 0.80 | 0.84 | 0.74 | 1.74 | 1.85 | 0.94 |
| 4.95 | 0.84 | 0.92 | 0.77 | 1.70 | 1.61 | 0.76 |
| 5.05 | 0.85 | 1.07 | 0.80 | 1.72 | 1.50 | 0.75 |
| 5.15 | 0.84 | 1.03 | 0.85 | 1.72 | 1.20 | 0.64 |
| 5.25 | 0.93 | 1.17 | 0.94 | 1.63 | 1.03 | 0.71 |
| 5.35 | 0.94 | 1.17 | 0.95 | 1.55 | 0.91 | 0.72 |
| 5.45 | 0.99 | 1.27 | 0.99 | 1.47 | 0.75 | 0.60 |
| 5.55 | 1.01 | 1.36 | 1.02 | 1.42 | 0.66 | 0.63 |
| 5.65 | 1.03 | 1.31 | 1.01 | 1.33 | 0.62 | 0.70 |
| 5.75 | 1.11 | 1.31 | 1.01 | 1.20 | 0.59 | 0.63 |
| 5.85 | 1.04 | 1.29 | 1.07 | 1.24 | 0.61 | 0.88 |
| 5.95 | 1.06 | 1.21 | 1.03 | 1.20 | 0.57 | 0.86 |

At 920 K:

| r (Å) | F–F | F–Cs | F–Po | Cs–Cs | Cs–Po | Po–Po |
| --- | --- | --- | --- | --- | --- | --- |
| 1.85 | 0 | 0 | 0.01 | 0 | 0 | 0 |
| 1.95 | 0 | 0 | 1.55 | 0 | 0 | 0 |
| 2.05 | 0 | 0 | 7.20 | 0 | 0 | 0 |
| 2.15 | 0.01 | 0 | 10.26 | 0 | 0 | 0 |
| 2.25 | 0.06 | 0 | 6.37 | 0 | 0 | 0 |
| 2.35 | 0.34 | 0.02 | 2.73 | 0 | 0 | 0 |
| 2.45 | 0.86 | 0.16 | 0.97 | 0 | 0 | 0 |
| 2.55 | 1.63 | 0.52 | 0.50 | 0 | 0 | 0 |
| 2.65 | 2.01 | 1.25 | 0.32 | 0 | 0 | 0.29 |
| 2.75 | 2.50 | 2.04 | 0.26 | 0 | 0 | 1.39 |
| 2.85 | 2.49 | 2.88 | 0.22 | 0 | 0 | 3.21 |
| 2.95 | 2.45 | 2.95 | 0.22 | 0 | 0 | 3.70 |
| 3.05 | 2.04 | 2.88 | 0.22 | 0 | 0 | 2.76 |
| 3.15 | 1.76 | 2.69 | 0.25 | 0 | 0 | 1.94 |
| 3.25 | 1.46 | 2.23 | 0.22 | 0 | 0.01 | 1.18 |
| 3.35 | 1.19 | 1.97 | 0.26 | 0.02 | 0.01 | 1.07 |
| 3.45 | 1.06 | 1.58 | 0.31 | 0 | 0.06 | 0.74 |
| 3.55 | 0.97 | 1.41 | 0.34 | 0.07 | 0.16 | 0.56 |
| 3.65 | 0.84 | 1.32 | 0.39 | 0.13 | 0.39 | 0.56 |
| 3.75 | 0.79 | 1.11 | 0.35 | 0.30 | 0.66 | 0.48 |
| 3.85 | 0.83 | 1.01 | 0.39 | 0.27 | 1.05 | 0.50 |
| 3.95 | 0.82 | 0.95 | 0.37 | 0.47 | 1.45 | 0.64 |
| 4.05 | 0.95 | 0.85 | 0.43 | 0.57 | 2.11 | 0.69 |
| 4.15 | 1.13 | 0.85 | 0.44 | 0.77 | 2.48 | 0.87 |
| 4.25 | 1.27 | 0.79 | 0.45 | 1.05 | 2.57 | 1.04 |
| 4.35 | 1.26 | 0.76 | 0.50 | 1.04 | 2.52 | 0.94 |
| 4.45 | 1.02 | 0.84 | 0.49 | 1.07 | 2.55 | 1.06 |
| 4.55 | 0.85 | 0.80 | 0.57 | 1.08 | 2.41 | 1.13 |
| 4.65 | 0.78 | 0.78 | 0.60 | 1.35 | 2.29 | 1.12 |
| 4.75 | 0.77 | 0.86 | 0.66 | 1.39 | 2.02 | 0.93 |
| 4.85 | 0.79 | 0.93 | 0.71 | 1.52 | 1.84 | 0.91 |
| 4.95 | 0.84 | 0.95 | 0.80 | 1.53 | 1.55 | 0.80 |
| 5.05 | 0.81 | 0.96 | 0.78 | 1.47 | 1.42 | 0.77 |
| 5.15 | 0.88 | 1.06 | 0.83 | 1.67 | 1.27 | 0.71 |
| 5.25 | 0.88 | 1.21 | 0.83 | 1.44 | 1.19 | 0.72 |
| 5.35 | 0.93 | 1.24 | 0.93 | 1.52 | 1.06 | 0.61 |
| 5.45 | 0.99 | 1.34 | 0.95 | 1.39 | 0.96 | 0.64 |
| 5.55 | 0.95 | 1.28 | 0.95 | 1.41 | 0.71 | 0.62 |
| 5.65 | 1.01 | 1.29 | 0.96 | 1.39 | 0.79 | 0.61 |
| 5.75 | 0.97 | 1.30 | 0.96 | 1.28 | 0.73 | 0.69 |
| 5.85 | 1.04 | 1.29 | 0.97 | 0.98 | 0.68 | 0.67 |
| 5.95 | 1.04 | 1.26 | 0.99 | 1.00 | 0.61 | 0.73 |

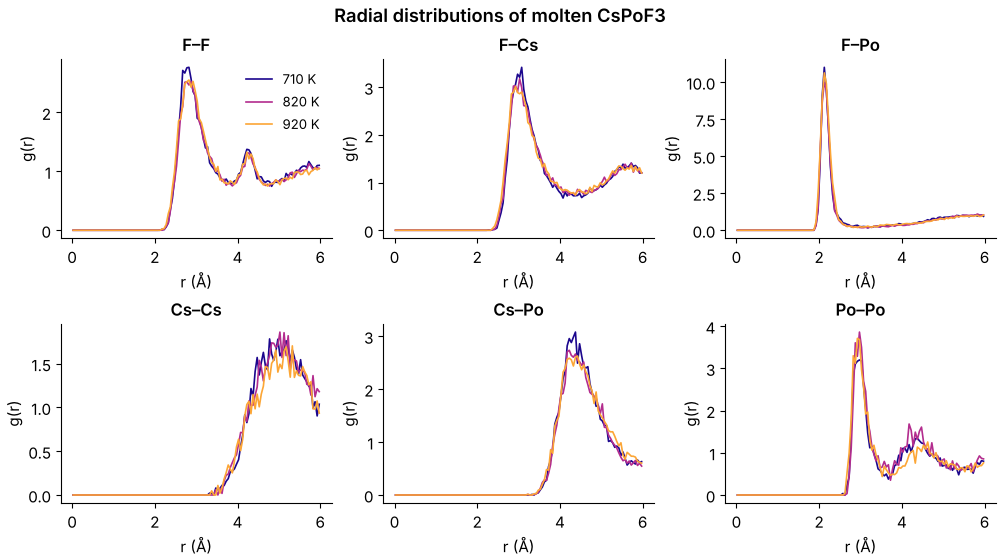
The radial distribution of each pair of elements in molten CsPoF3, at 710, 820 and 920 K.

The number of neighbours is the integral of 4πr²ρ g(r) out to the minimum after the first peak, on the finer steps. A peak under 0.8 doesn't count, and a pair is left out unless g(r), smoothed, then falls to under 1 and under 0.6 of the peak within the range gathered.

| T (K) | Pair | Peak (Å) | Height | Minimum (Å) | Of the second round the first | Of the first round the second |
| --- | --- | --- | --- | --- | --- | --- |
| 710 | F–F | 2.83 | 2.8 | 3.90 | 5.28 | 5.28 |
| 820 | F–F | 2.88 | 2.5 | 3.90 | 5.13 | 5.13 |
| 920 | F–F | 2.83 | 2.6 | 3.80 | 4.49 | 4.49 |
| 710 | F–Cs | 3.08 | 3.4 | 4.55 | 2.87 | 8.61 |
| 820 | F–Cs | 3.03 | 3.2 | 4.30 | 2.60 | 7.80 |
| 920 | F–Cs | 2.93 | 3.0 | 4.35 | 2.39 | 7.16 |
| 710 | F–Po | 2.12 | 11.0 | 3.20 | 1.17 | 3.51 |
| 820 | F–Po | 2.12 | 10.0 | 3.10 | 1.11 | 3.32 |
| 920 | F–Po | 2.12 | 10.6 | 2.95 | 1.07 | 3.22 |
| 710 | Cs–Po | 4.38 | 3.1 | 5.75 | 5.91 | 5.91 |
| 710 | Po–Po | 2.98 | 3.2 | 3.70 | 1.19 | 1.19 |
| 820 | Po–Po | 2.98 | 3.9 | 3.75 | 1.35 | 1.35 |
| 920 | Po–Po | 2.93 | 3.7 | 3.80 | 1.25 | 1.25 |

## Diffusion

The mean squared displacement of F, in Å²:

| Time (ps) | 710 K | 820 K | 920 K |
| --- | --- | --- | --- |
| 0.1 | 0.38 | 0.45 | 0.52 |
| 0.2 | 0.74 | 0.88 | 1.04 |
| 0.3 | 1.05 | 1.27 | 1.53 |
| 0.5 | 1.61 | 2.01 | 2.46 |
| 0.7 | 2.08 | 2.60 | 3.26 |
| 1.1 | 2.83 | 3.55 | 4.58 |
| 1.7 | 3.59 | 4.52 | 6.20 |
| 2.5 | 4.46 | 5.57 | 8.13 |
| 3.8 | 5.73 | 6.91 | 10.70 |
| 5.0 | 6.97 | 7.80 | 12.43 |
| 6.2 | 8.06 | 8.80 | 13.99 |
| 7.5 | 8.88 | 9.67 | 15.88 |
| 8.8 | 9.89 | 10.54 | 18.05 |
| 10.0 | 10.54 | 11.37 | 19.76 |

The mean squared displacement of Cs, in Å²:

| Time (ps) | 710 K | 820 K | 920 K |
| --- | --- | --- | --- |
| 0.1 | 0.12 | 0.13 | 0.16 |
| 0.2 | 0.38 | 0.42 | 0.52 |
| 0.3 | 0.64 | 0.73 | 0.92 |
| 0.5 | 1.01 | 1.16 | 1.62 |
| 0.7 | 1.26 | 1.45 | 2.16 |
| 1.1 | 1.65 | 1.83 | 3.05 |
| 1.7 | 2.04 | 2.26 | 4.15 |
| 2.5 | 2.35 | 2.69 | 5.54 |
| 3.8 | 2.93 | 3.28 | 7.66 |
| 5.0 | 3.41 | 3.57 | 9.51 |
| 6.2 | 3.96 | 4.01 | 11.39 |
| 7.5 | 4.45 | 4.43 | 12.99 |
| 8.8 | 4.85 | 4.88 | 14.51 |
| 10.0 | 5.15 | 5.49 | 15.50 |

The mean squared displacement of Po, in Å²:

| Time (ps) | 710 K | 820 K | 920 K |
| --- | --- | --- | --- |
| 0.1 | 0.07 | 0.07 | 0.09 |
| 0.2 | 0.20 | 0.22 | 0.27 |
| 0.3 | 0.35 | 0.39 | 0.49 |
| 0.5 | 0.65 | 0.71 | 0.96 |
| 0.7 | 0.91 | 0.99 | 1.39 |
| 1.1 | 1.34 | 1.42 | 2.14 |
| 1.7 | 1.74 | 1.83 | 3.06 |
| 2.5 | 2.12 | 2.21 | 4.14 |
| 3.8 | 2.70 | 2.83 | 5.88 |
| 5.0 | 3.35 | 3.23 | 7.42 |
| 6.2 | 3.92 | 3.60 | 8.62 |
| 7.5 | 4.40 | 4.03 | 9.86 |
| 8.8 | 4.90 | 4.52 | 11.20 |
| 10.0 | 5.11 | 5.03 | 12.72 |

D is a sixth of the slope between a tenth and four tenths of the run, with an error from resampling the atoms. The table has it in 10⁻⁵ cm²/s, which is a tenth of an Å²/ps.

| Element | 710 K | 820 K | 920 K |
| --- | --- | --- | --- |
| F | 1.35 ± 0.11 | 1.26 ± 0.08 | 2.53 ± 0.22 |
| Cs | 0.63 ± 0.09 | 0.59 ± 0.10 | 2.24 ± 0.29 |
| Po | 0.69 ± 0.08 | 0.60 ± 0.08 | 1.85 ± 0.31 |

## Ionic conductivity

If the ions moved independently with their nominal charges, σ would be Σ N q² D / (V kT), which is 16.02 S/cm when q is in e, D in Å²/ps, V in Å³ and kT in eV. At 710 K that is 16.02 × (96 × 1² × 0.1355 + 32 × 1² × 0.0632 + 32 × 2² × 0.0685)/(4906 × 0.0612) = 1.27 S/cm. Ions that are bound in a complex move together and carry less. So the second value uses the growth of the squared total dipole, Σ q r, between 1 and 3 ps, in the place of 6 t Σ N q² D. Its error is from five blocks.

| T (K) | Independent (S/cm) | Dipole's growth over 6 t V (e²/Å ps) | Together (S/cm) |
| --- | --- | --- | --- |
| 710 | 1.27 ± 0.08 | 1.88e-2 ± 6.30e-3 | 4.91 ± 1.65 |
| 820 | 1.00 ± 0.06 | 1.71e-2 ± 8.48e-3 | 3.88 ± 1.92 |
| 920 | 2.02 ± 0.17 | 1.81e-2 ± 5.56e-3 | 3.66 ± 1.12 |

## Viscosity

The viscosity is V/kT times the integral of a shear stress's correlation with itself. Five independent shear stresses were followed, each in two halves of the run, and the error is the standard error of those ten. The table has the integral in mPa s against its upper limit.

| Limit (ps) | 710 K | 820 K | 920 K |
| --- | --- | --- | --- |
| 0.2 | 0.74 ± 0.08 | 0.81 ± 0.10 | 0.57 ± 0.04 |
| 0.4 | 1.12 ± 0.15 | 1.12 ± 0.20 | 0.73 ± 0.08 |
| 0.6 | 1.39 ± 0.24 | 1.46 ± 0.30 | 0.87 ± 0.12 |
| 0.8 | 1.60 ± 0.32 | 1.78 ± 0.38 | 0.97 ± 0.15 |
| 1.0 | 1.75 ± 0.41 | 2.11 ± 0.44 | 1.08 ± 0.17 |
| 1.2 | 1.93 ± 0.46 | 2.32 ± 0.50 | 1.18 ± 0.19 |
| 1.4 | 2.11 ± 0.51 | 2.47 ± 0.57 | 1.24 ± 0.20 |
| 1.6 | 2.26 ± 0.56 | 2.61 ± 0.65 | 1.33 ± 0.21 |
| 1.8 | 2.44 ± 0.61 | 2.73 ± 0.72 | 1.38 ± 0.22 |
| 2.0 | 2.56 ± 0.66 | 2.86 ± 0.78 | 1.42 ± 0.23 |
| 2.2 | 2.65 ± 0.72 | 2.99 ± 0.85 | 1.55 ± 0.23 |
| 2.4 | 2.79 ± 0.76 | 3.15 ± 0.92 | 1.59 ± 0.25 |
| 2.6 | 2.98 ± 0.81 | 3.21 ± 0.99 | 1.62 ± 0.25 |
| 2.8 | 3.11 ± 0.85 | 3.34 ± 1.07 | 1.67 ± 0.27 |
| 3.0 | 3.29 ± 0.89 | 3.46 ± 1.15 | 1.67 ± 0.26 |
| 3.2 | 3.46 ± 0.94 | 3.58 ± 1.23 | 1.63 ± 0.26 |
| 3.4 | 3.55 ± 1.00 | 3.70 ± 1.31 | 1.52 ± 0.26 |
| 3.6 | 3.66 ± 1.05 | 3.85 ± 1.39 | 1.45 ± 0.26 |
| 3.8 | 3.79 ± 1.09 | 4.00 ± 1.47 | 1.37 ± 0.26 |
| 4.0 | 3.90 ± 1.10 | 4.23 ± 1.56 | 1.34 ± 0.27 |

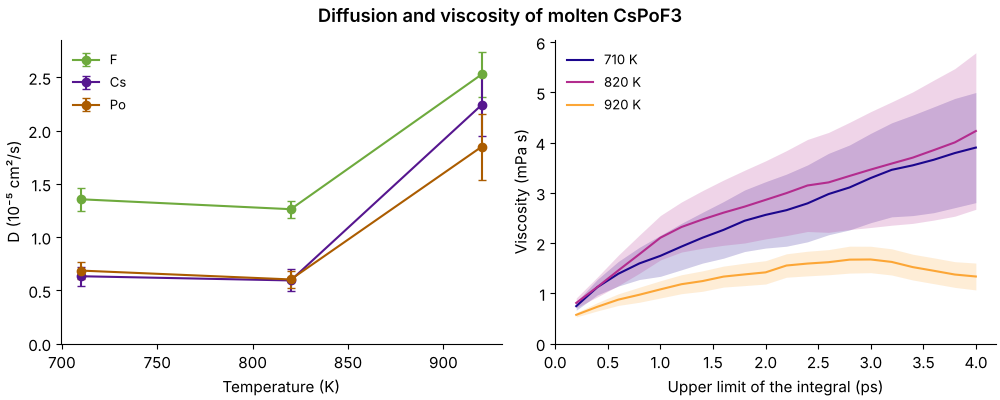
Each element's diffusion coefficient in molten CsPoF3 against temperature (left), and the Green–Kubo integral of its shear stress with its standard error (right). Its noise grows with the limit, so a viscosity is read from the first stretch that rises by under 15%, if there is one, and leaves out any later drift.

Noise grows with the limit, so the value taken is the mean over the first stretch, from 0.6, 1, 1.4 or 2 ps to twice that, in which the integral rises by under 15%. Half that stretch's change is added to its error in quadrature. Failing such a stretch the last is used, and gives only a lower limit if the rise is larger than the error. At 710 K it is over 3.25 ± 1.12 mPa s, from 2 to 4 ps. At 820 K it is 3.49 ± 1.34 mPa s, from 2 to 4 ps. At 920 K it is 1.53 ± 0.26 mPa s, from 2 to 4 ps.
